# Inelastic neutron scattering: Lu9Nb2Tl, polymorph S87

Lu9Nb2Tl is treated as an alloy, with no charges.

The phonons here are calculated in the learned interatomic potential that was used for the structure search.

A neutron that creates a phonon loses that phonon's energy, so the scattering at each momentum transfer Q maps the spectrum. For one mode of angular frequency ω and eigenvector e, the strength is |Σ b·exp(−Q·U·Q/2)·(Q·e)/√m|²·(n + 1)·ħ/(2ω). Σ runs over the primitive cell's N atoms, b is the natural element's coherent scattering length in pymatgen's table, U the atom's mean square displacement, m its mass and n the mode's occupation. The dynamical matrix is taken at Q with the atoms' positions in its phases, so e already holds the phase factor through which the atoms interfere. S(Q, E) is the sum of the strengths in an energy bin, averaged over the directions of Q, and divided by N and by the bin's width. Modes under 0.1 THz are left out.

## Polymorph S87

The phonons are the learned potential's, from a supercell of 3408 atoms. In each of 40 shells of Q, 0.25 1/Å thick, 100 vectors were drawn at random. The table gives S(Q, E) in thousandths of fm² per meV and atom, averaged over ranges of Q in 1/Å. Empty rows are skipped. Below the optical modes the scattering comes from few of the vectors, and is the least sure. Warming fills the low modes, but its thermal factor also weakens every one-phonon line, so the warm spectrum can lie under the cold one at high energies.

| Energy (meV) | 20 K, Q 0 to 2 | 20 K, Q 2 to 4 | 20 K, Q 4 to 6 | 20 K, Q 6 to 8 | 20 K, Q 8 to 10 | 300 K, Q 2 to 10 |
| --- | --- | --- | --- | --- | --- | --- |
| 0.0 to 0.7 | 0.0 | 0.0 | 0.3 | 9.5 | 3.1 | 29.3 |
| 0.7 to 1.4 | 0.1 | 7.7 | 26.2 | 34.0 | 29.8 | 194.9 |
| 1.4 to 2.0 | 0.1 | 18.5 | 45.2 | 60.2 | 47.6 | 304.2 |
| 2.0 to 2.7 | 0.1 | 14.4 | 32.8 | 70.3 | 70.6 | 271.6 |
| 2.7 to 3.4 | 0.2 | 18.9 | 40.9 | 86.8 | 125.2 | 328.9 |
| 3.4 to 4.1 | 0.3 | 25.2 | 54.9 | 101.6 | 160.4 | 367.5 |
| 4.1 to 4.7 | 0.7 | 23.2 | 65.6 | 124.8 | 203.1 | 394.5 |
| 4.7 to 5.4 | 1.1 | 35.8 | 104.0 | 172.6 | 307.1 | 528.7 |
| 5.4 to 6.1 | 1.4 | 43.2 | 111.1 | 215.7 | 347.4 | 558.4 |
| 6.1 to 6.8 | 3.0 | 53.3 | 122.8 | 269.4 | 459.5 | 637.5 |
| 6.8 to 7.4 | 3.9 | 56.5 | 144.9 | 295.7 | 465.0 | 632.4 |
| 7.4 to 8.1 | 7.0 | 79.0 | 187.9 | 386.8 | 547.1 | 741.6 |
| 8.1 to 8.8 | 8.5 | 75.5 | 222.6 | 373.3 | 571.3 | 724.2 |
| 8.8 to 9.5 | 8.3 | 67.1 | 193.6 | 327.7 | 513.7 | 606.2 |
| 9.5 to 10.1 | 8.2 | 64.8 | 176.8 | 298.3 | 514.2 | 546.2 |
| 10.1 to 10.8 | 7.0 | 50.9 | 136.0 | 265.7 | 411.6 | 426.0 |
| 10.8 to 11.5 | 8.1 | 40.9 | 116.4 | 235.4 | 383.0 | 362.5 |
| 11.5 to 12.2 | 8.2 | 42.6 | 117.7 | 239.3 | 359.9 | 341.5 |
| 12.2 to 12.8 | 8.1 | 52.4 | 137.8 | 250.7 | 403.1 | 364.1 |
| 12.8 to 13.5 | 14.2 | 73.7 | 193.3 | 386.1 | 568.5 | 505.2 |
| 13.5 to 14.2 | 7.1 | 38.1 | 107.4 | 191.5 | 317.5 | 262.7 |
| 14.2 to 14.9 | 4.0 | 24.9 | 67.7 | 121.3 | 193.0 | 161.9 |
| 14.9 to 15.5 | 1.3 | 10.6 | 26.5 | 50.0 | 84.1 | 67.7 |
| 15.5 to 16.2 | 1.4 | 11.3 | 26.3 | 50.3 | 76.9 | 63.9 |
| 16.2 to 16.9 | 1.6 | 11.4 | 25.3 | 53.8 | 81.6 | 64.5 |
| 16.9 to 17.6 | 1.0 | 7.7 | 19.7 | 37.0 | 60.1 | 45.4 |
| 17.6 to 18.2 | 1.0 | 5.8 | 17.3 | 29.0 | 44.0 | 34.9 |
| 18.2 to 18.9 | 0.9 | 5.5 | 13.3 | 26.8 | 36.0 | 28.8 |
| 18.9 to 19.6 | 1.0 | 5.8 | 13.6 | 28.4 | 42.5 | 31.1 |
| 19.6 to 20.3 | 1.2 | 6.7 | 16.2 | 32.6 | 49.4 | 34.9 |
| 20.3 to 20.9 | 0.6 | 3.2 | 8.3 | 14.3 | 26.9 | 17.7 |
| 20.9 to 21.6 | 0.9 | 4.2 | 11.6 | 18.1 | 30.5 | 21.0 |
| 21.6 to 22.3 | 1.3 | 5.0 | 11.6 | 21.9 | 33.7 | 23.3 |
| 22.3 to 23.0 | 1.7 | 6.7 | 19.6 | 32.8 | 49.0 | 34.3 |
| 23.0 to 23.6 | 2.0 | 5.5 | 16.9 | 29.0 | 49.6 | 31.2 |
| 23.6 to 24.3 | 2.0 | 7.4 | 18.0 | 36.4 | 60.9 | 36.9 |
| 24.3 to 25.0 | 0.3 | 1.3 | 2.8 | 5.8 | 14.0 | 6.8 |
| 25.0 to 25.7 | 0.1 | 0.6 | 1.5 | 2.3 | 4.1 | 2.5 |
| 25.7 to 26.3 | 0.0 | 0.1 | 0.2 | 0.7 | 1.3 | 0.6 |

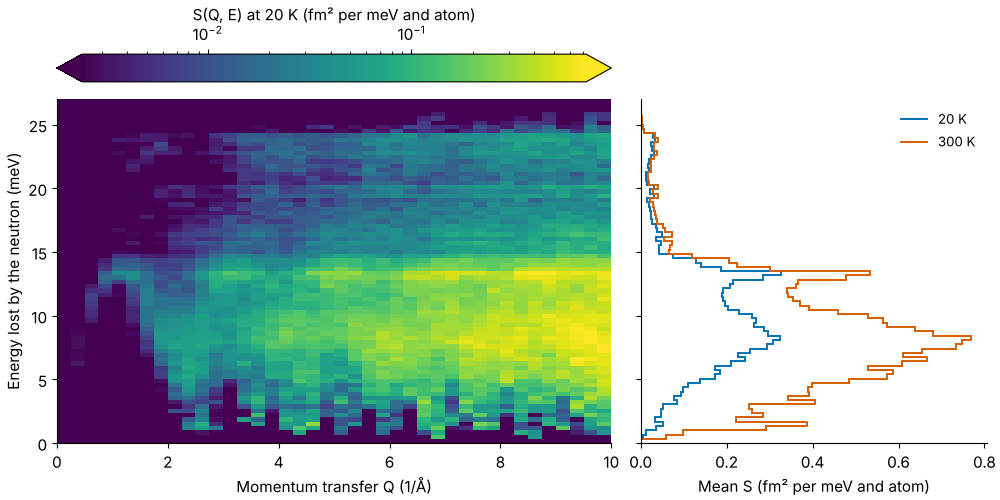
The coherent one-phonon scattering by a powder of S87 at 20 K (left, on a logarithmic scale), and its mean over Q from 2 to 10 1/Å at two temperatures (right). The speckle comes from sampling 100 vectors in each shell of Q.

These are the peaks of the mean spectrum at 20 K. A peak is a bin, 0.34 meV wide, that stands over three combined standard errors above the dip between it and any higher one. The search starts after the first bin that lies wholly above 0.1 THz, and at most the ten highest are listed.

| Energy (meV) | THz | S (fm² per meV and atom) | Standard error of S over ten batches of directions |
| --- | --- | --- | --- |
| 8.3 | 2.00 | 0.3248 | ±0.0062 |
| 13.3 | 3.22 | 0.3262 | ±0.0083 |
| 16.4 | 3.96 | 0.0486 | ±0.0009 |
| 19.4 | 4.69 | 0.0300 | ±0.0011 |
| 20.1 | 4.86 | 0.0315 | ±0.0009 |
| 22.8 | 5.51 | 0.0299 | ±0.0011 |
| 23.8 | 5.76 | 0.0326 | ±0.0009 |

## Limits

The bars cover the sampling alone. Incoherent scattering, absorption, scattering by several phonons and the modes' widths are left out, as is which Q and E an instrument can reach.
